# Bound pairs of defects: Li4MgN2O8, polymorph F1

The nominal charges in Li4MgN2O8 are Li +1, Mg +2, N +5 and O -2.

Defects of opposite charge attract, and two antisites that undo each other can sit side by side. So the cheapest neutral exchanges or pairs of vacancies were put in one cell and relaxed, the first on its chosen site and the second on the nearest site of its kind. A vacancy near its own interstitial wasn't tried. Such a pair may heal, but where it doesn't it can be much cheaper than the two apart. Such a cell is neutral, but its dipole still meets its images. That is taken away as for two point charges, of the size that the two have when apart, in the static permittivity, and half of it joins the error bar, taken at their nominal charges if those are larger.

The supercell of 120 atoms, the settings of VASP's r²SCAN+rVV10, the formation energy and the crystal's chemical potentials are those of the native point defects. There the perfect cell's energy was −792.0967 eV, and HSE06's band edges gave E_v = 0.888 eV and a gap of 3.01 eV.

## The Li-on-Mg antisite with the Mg-on-Li antisite

The two sites are 2.52 Å apart in the perfect crystal. VASP printed this energy after each step of the relaxation, in eV, and then these last iterations.

```
   1 F= -.79045706E+03 E0= -.79045706E+03  d E =-.538955E-15
   1 F= -.78888532E+03 E0= -.78888532E+03  d E =-.788885E+03
   2 F= -.79088545E+03 E0= -.79088545E+03  d E =-.790885E+03
   3 F= -.79048532E+03 E0= -.79048532E+03  d E =-.790485E+03
   4 F= -.79108312E+03 E0= -.79108312E+03  d E =-.791083E+03
   5 F= -.79047023E+03 E0= -.79047023E+03  d E =-.790470E+03
   6 F= -.79111911E+03 E0= -.79111911E+03  d E =-.791119E+03
   7 F= -.79091671E+03 E0= -.79091671E+03  d E =-.790917E+03
   8 F= -.79116397E+03 E0= -.79116397E+03  d E =-.791164E+03
   9 F= -.79102543E+03 E0= -.79102543E+03  d E =-.791025E+03
  10 F= -.79117779E+03 E0= -.79117779E+03  d E =-.791178E+03
  11 F= -.79111932E+03 E0= -.79111932E+03  d E =-.791119E+03
  12 F= -.79118216E+03 E0= -.79118216E+03  d E =-.791182E+03
  13 F= -.79115112E+03 E0= -.79115112E+03  d E =-.791151E+03
  14 F= -.79118449E+03 E0= -.79118449E+03  d E =-.791184E+03
  15 F= -.79116289E+03 E0= -.79116289E+03  d E =-.791163E+03
  16 F= -.79118423E+03 E0= -.79118423E+03  d E =-.791184E+03
  17 F= -.79117137E+03 E0= -.79117137E+03  d E =-.791171E+03
  18 F= -.79117261E+03 E0= -.79117261E+03  d E =-.791173E+03
  19 F= -.79114620E+03 E0= -.79114620E+03  d E =-.791146E+03
   1 F= -.79117263E+03 E0= -.79117263E+03  d E =-.363189E-41

       N       E                     dE             d eps       ncg     rms          rms(c)
...
DAV:   4    -0.791179748986E+03   -0.19074E-01   -0.54180E-01   592   0.166E+00    0.608E-01
DAV:   5    -0.791175674661E+03    0.40743E-02   -0.47362E-02   560   0.552E-01    0.295E-01
DAV:   6    -0.791174192861E+03    0.14818E-02   -0.83407E-03   568   0.219E-01    0.197E-01
DAV:   7    -0.791172947605E+03    0.12453E-02   -0.28589E-03   544   0.216E-01    0.701E-02
DAV:   8    -0.791172682600E+03    0.26501E-03   -0.31068E-03   560   0.207E-01    0.857E-02
DAV:   9    -0.791172627895E+03    0.54705E-04   -0.94901E-04   384   0.887E-02
   1 F= -.79117263E+03 E0= -.79117263E+03  d E =-.363189E-41

  free  energy   TOTEN  =      -791.17262789 eV
  energy  without entropy=     -791.17262789  energy(sigma->0) =     -791.17262789
```

With the other k-point the same atoms gave this.

```
   1 F= -.79118118E+03 E0= -.79118118E+03  d E =-.271576E-12
```

Among the native defects, the two relaxed states gave these values.

| State | E_defect − E_perfect (eV) | Far atoms' constant (V) | E_corr (eV) | E_f against the pure elements, at E_F = 0 (eV) |
|---|---|---|---|---|
| Li-on-Mg antisite at −1 | 6.903 | 0.017 | 0.267 | 4.57 |
| Mg-on-Li antisite at +1 | −6.556 | −0.028 | 0.278 | −3.68 |

The pair's cell lies −791.1726 − (−792.0967) = 0.924 eV from the perfect one, and its largest force ended at 0.270 eV/Å. The relaxation and the second sampling of k took 23 min of wall time on 16 CPU cores. Far apart the two are cheapest at charges −1 and +1, where they cost (6.903) + (0.267) + (−6.556) + (0.278) = 0.891 eV, counting each one's difference and its correction. Two such point charges attract by 0.751 eV among their images and by 0.734 eV alone, so +0.017 eV is added to the pair's cell. Their binding energy is 0.891 − (0.941) = −0.05 ± 0.06 eV, where a positive value means that they attract. The error bar covers the k-points, the corrections and the three relaxations, and leaves out strain between images and the functional. An exchange adds and removes nothing, so the pair costs 0.94 eV under any conditions.

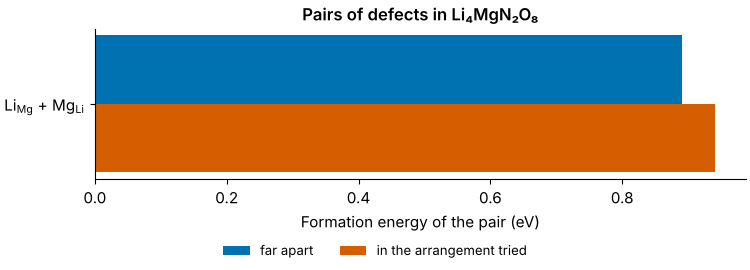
Each neutral pair's formation energy with its two defects far apart, and with the second on the nearest site of its kind to the first one's chosen site, which needn't be the closest pair in the crystal. The difference is their binding energy. A subscript is the site.

One arrangement of each pair was tried: the first defect on its chosen site, and the second on the nearest to that, which needn't be its own best. Another may bind more strongly.
